# Inelastic neutron scattering: ErAs3O9, polymorph S1

The nominal charges in ErAs3O9 are Er +3, As +5 and O -2.

The phonons here are calculated in the learned interatomic potential that was used for the structure search.

A neutron that creates a phonon loses that phonon's energy, so the scattering at each momentum transfer Q maps the spectrum. For one mode of angular frequency ω and eigenvector e, the strength is |Σ b·exp(−Q·U·Q/2)·(Q·e)/√m|²·(n + 1)·ħ/(2ω). Σ runs over the primitive cell's N atoms, b is the natural element's coherent scattering length in pymatgen's table, U the atom's mean square displacement, m its mass and n the mode's occupation. The dynamical matrix is taken at Q with the atoms' positions in its phases, so e already holds the phase factor through which the atoms interfere. S(Q, E) is the sum of the strengths in an energy bin, averaged over the directions of Q, and divided by N and by the bin's width. Modes under 0.1 THz are left out.

## Polymorph S1

The phonons are the learned potential's, from a supercell of 546 atoms. In each of 40 shells of Q, 0.25 1/Å thick, 100 vectors were drawn at random. The table gives S(Q, E) in thousandths of fm² per meV and atom, averaged over ranges of Q in 1/Å. Empty rows are skipped. Below the optical modes the scattering comes from few of the vectors, and is the least sure. Warming fills the low modes, but its thermal factor also weakens every one-phonon line, so the warm spectrum can lie under the cold one at high energies.

| Energy (meV) | 20 K, Q 0 to 2 | 20 K, Q 2 to 4 | 20 K, Q 4 to 6 | 20 K, Q 6 to 8 | 20 K, Q 8 to 10 | 300 K, Q 2 to 10 |
| --- | --- | --- | --- | --- | --- | --- |
| 0.0 to 2.6 | 0.1 | 0.5 | 0.4 | 3.1 | 8.3 | 28.8 |
| 2.6 to 5.3 | 0.3 | 1.7 | 6.8 | 18.4 | 13.2 | 52.1 |
| 5.3 to 7.9 | 0.6 | 7.2 | 26.0 | 45.5 | 76.7 | 137.2 |
| 7.9 to 10.5 | 1.0 | 11.4 | 31.4 | 56.4 | 96.8 | 134.8 |
| 10.5 to 13.1 | 1.2 | 12.2 | 34.4 | 61.3 | 94.2 | 114.3 |
| 13.1 to 15.8 | 1.3 | 14.9 | 44.1 | 76.7 | 99.0 | 115.5 |
| 15.8 to 18.4 | 1.2 | 11.5 | 32.1 | 59.8 | 81.3 | 80.5 |
| 18.4 to 21.0 | 1.1 | 11.4 | 27.0 | 62.4 | 87.1 | 73.9 |
| 21.0 to 23.6 | 0.8 | 7.7 | 22.4 | 40.1 | 52.2 | 44.8 |
| 23.6 to 26.3 | 0.5 | 4.5 | 14.9 | 27.2 | 40.2 | 29.6 |
| 26.3 to 28.9 | 0.4 | 2.6 | 6.5 | 14.7 | 16.7 | 13.1 |
| 28.9 to 31.5 | 0.5 | 5.7 | 14.4 | 25.6 | 38.1 | 25.3 |
| 31.5 to 34.1 | 0.8 | 11.3 | 29.4 | 50.2 | 68.4 | 46.0 |
| 34.1 to 36.8 | 1.2 | 18.6 | 45.4 | 83.8 | 120.9 | 74.4 |
| 36.8 to 39.4 | 0.7 | 8.2 | 22.7 | 40.7 | 61.2 | 35.7 |
| 39.4 to 42.0 | 0.5 | 4.8 | 12.6 | 20.2 | 30.6 | 18.0 |
| 42.0 to 44.6 | 1.1 | 11.3 | 27.0 | 54.1 | 77.0 | 43.6 |
| 44.6 to 47.3 | 1.4 | 10.0 | 27.4 | 48.8 | 76.5 | 40.9 |
| 47.3 to 49.9 | 1.0 | 5.7 | 15.1 | 26.6 | 39.3 | 21.6 |
| 49.9 to 52.5 | 0.7 | 4.2 | 10.9 | 20.2 | 33.2 | 16.7 |
| 52.5 to 55.1 | 0.6 | 4.1 | 10.5 | 19.3 | 29.4 | 15.3 |
| 55.1 to 57.8 | 0.5 | 4.1 | 10.4 | 19.4 | 28.4 | 14.6 |
| 57.8 to 60.4 | 0.7 | 4.0 | 9.6 | 17.3 | 27.4 | 13.5 |
| 60.4 to 63.0 | 0.2 | 5.8 | 13.3 | 23.0 | 35.4 | 18.5 |
| 63.0 to 65.6 | 0.1 | 1.9 | 5.4 | 8.7 | 13.5 | 7.0 |
| 65.6 to 68.3 | 0.3 | 6.0 | 16.1 | 26.5 | 44.0 | 21.6 |
| 68.3 to 70.9 | 0.5 | 4.7 | 12.6 | 20.7 | 35.2 | 16.9 |
| 70.9 to 73.5 | 0.5 | 5.1 | 13.0 | 22.0 | 36.6 | 17.7 |
| 73.5 to 76.2 | 1.2 | 9.7 | 23.5 | 44.2 | 73.6 | 34.5 |
| 76.2 to 78.8 | 0.7 | 5.0 | 12.0 | 23.5 | 38.7 | 18.0 |
| 78.8 to 81.4 | 0.6 | 5.6 | 13.5 | 25.2 | 39.4 | 18.8 |
| 81.4 to 84.0 | 0.8 | 6.1 | 15.3 | 27.5 | 44.1 | 20.9 |
| 84.0 to 86.7 | 0.2 | 2.0 | 4.8 | 9.1 | 14.1 | 6.7 |
| 86.7 to 89.3 | 0.4 | 2.6 | 6.9 | 12.3 | 18.1 | 8.9 |
| 89.3 to 91.9 | 0.9 | 4.0 | 10.8 | 20.4 | 30.8 | 14.6 |
| 91.9 to 94.5 | 2.9 | 8.9 | 25.4 | 50.1 | 76.0 | 35.4 |
| 94.5 to 97.2 | 1.9 | 6.6 | 19.7 | 36.5 | 52.7 | 25.4 |
| 97.2 to 99.8 | 1.7 | 6.2 | 15.7 | 29.5 | 45.7 | 21.5 |
| 99.8 to 102.4 | 0.2 | 1.0 | 2.4 | 4.3 | 8.0 | 3.5 |

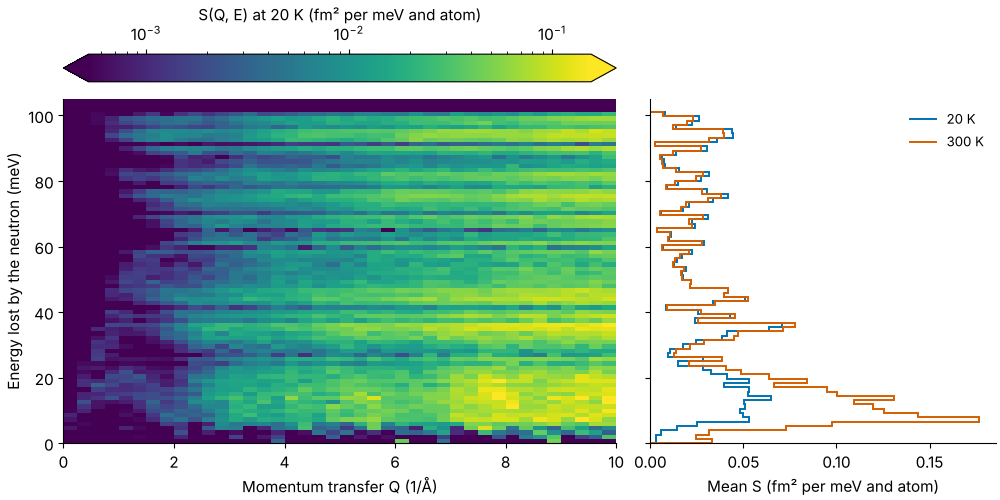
The coherent one-phonon scattering by a powder of S1 at 20 K (left, on a logarithmic scale), and its mean over Q from 2 to 10 1/Å at two temperatures (right). The speckle comes from sampling 100 vectors in each shell of Q.

These are the peaks of the mean spectrum at 20 K. A peak is a bin, 1.31 meV wide, that stands over three combined standard errors above the dip between it and any higher one. The search starts after the first bin that lies wholly above 0.1 THz, and at most the ten highest are listed.

| Energy (meV) | THz | S (fm² per meV and atom) | Standard error of S over ten batches of directions |
| --- | --- | --- | --- |
| 13.8 | 3.33 | 0.0648 | ±0.0026 |
| 19.0 | 4.60 | 0.0527 | ±0.0037 |
| 36.1 | 8.73 | 0.0705 | ±0.0015 |
| 38.7 | 9.37 | 0.0426 | ±0.0007 |
| 44.0 | 10.64 | 0.0509 | ±0.0014 |
| 68.9 | 16.67 | 0.0307 | ±0.0011 |
| 75.5 | 18.25 | 0.0418 | ±0.0007 |
| 82.1 | 19.84 | 0.0313 | ±0.0004 |
| 89.9 | 21.75 | 0.0303 | ±0.0005 |
| 93.9 | 22.70 | 0.0446 | ±0.0010 |

## Limits

The bars cover the sampling alone. Incoherent scattering, absorption, scattering by several phonons and the modes' widths are left out, as is which Q and E an instrument can reach. With the force constants interpolated between the supercell's own wave vectors, S1 has imaginary modes down to 0.16i THz, which are left out of any sum that meets them. At q = (0, 0, −1/4) in the conventional cell's reciprocal axes, interpolation gives 0.16i THz, and a supercell that holds that wave vector gives 0.51 THz. So that mode is an artefact of the interpolation. No separate long-range electric term is added to the phonons, so the splitting of longitudinal from transverse optical modes is missing at Γ and rough near it.

Further known sources of error: the cell's limited size.
